# The electronic properties of each polymorph of CsRbAgBrF2

The nominal charges in CsRbAgBrF2 are Cs +1, Rb +1, Ag +1, Br -1 and F -1. A search with a learned interatomic potential found its low states, of which a few were chosen to stand for the rest. The states were relaxed in DFT (VASP 6.6.1, r²SCAN+rVV10, PAW, a cutoff of 600 eV, no spin-orbit coupling and no U), keeping their symmetry. They were picked by the potential's energies, as the lowest states of the close polymorphs and of some unlike ones, with samples of the orderings, so some low states are left out. The relaxations used a coarser k-mesh than the final energies and bands. A structure is given by its space group, its conventional cell in Å and degrees, and one atom of each site, with its Wyckoff position and fractional coordinates. Wave vectors and meshes refer to the primitive cell that was calculated, which isn't always the one printed. An atom's neighbours are those within 1.2 times the distance of its nearest, with each distance scaled by the two atoms' covalent radii, and any within the sum of those radii.

The states, with their space group (at a looser tolerance than in the listed structures), their energy in meV per atom above the lowest in DFT and in the learned potential, their volume in Å³/atom, and their r²SCAN+rVV10 gap in eV:
S1 (one ordering of polymorph F1), Pmmn: 0.0, 0.0, 24.91, 2.93 (5.65 in the hybrid)
F1-3 (an ordering of polymorph F1), P1: +5.1, +5.2, 24.95, 2.92 (5.64 in the hybrid)
F1-32 (an ordering of polymorph F1), P1: +9.7, +10.0, 25.01, 2.91 (5.62 in the hybrid)
S130 (an ordered state of polymorph S107), Pm: +14.1, +10.5, 25.19, 2.48 (5.10 in the hybrid)
S107 (an ordered state), P1: +14.1, +8.8, 25.26, 2.49 (5.12 in the hybrid)
S106 (an ordered state of polymorph S107), Pma2: +14.2, +8.7, 25.31, 2.53 (5.16 in the hybrid)
F1-100 (an ordering of polymorph F1), P1: +14.3, +14.8, 24.97, 2.89 (5.60 in the hybrid)
S117 (an ordered state), P1: +14.4, +9.5, 25.20, 2.40 (5.04 in the hybrid)
S191 (an ordered state), Pm: +14.5, +12.4, 25.02, 2.79 (5.49 in the hybrid)
S164 (an ordered state), P1: +16.9, +11.4, 25.32, 2.39 (5.02 in the hybrid)
S169 (an ordered state), P1: +17.4, +11.6, 25.37, 2.54 (5.18 in the hybrid)
S132 (an ordered state), P1: +17.6, +10.5, 25.53, 2.25 (4.89 in the hybrid)
S174 (an ordered state), Pmn21: +18.4, +11.8, 25.22, 2.61 (5.30 in the hybrid)
S227 (an ordered state of polymorph S107), P1: +19.7, +13.6, 25.42, 2.55 (5.18 in the hybrid)
S265 (an ordered state), Cm: +20.3, +14.8, 26.03, 2.94 (5.71 in the hybrid)
S180 (an ordered state), Pc: +20.6, +11.9, 25.81, 2.33 (4.96 in the hybrid)
S208 (an ordered state), P1: +21.4, +13.1, 25.71, 2.28 (4.92 in the hybrid)
S270 (an ordered state of polymorph S180), P1: +23.2, +15.0, 25.69, 2.33 (4.95 in the hybrid)
S326 (an ordered state), P1: +24.8, +17.4, 25.16, 1.69 (4.19 in the hybrid)
S323 (an ordered state), P1: +25.9, +17.4, 25.13, 1.77 (4.27 in the hybrid)
S319 (an ordered state), Pc: +28.8, +17.3, 25.11, 1.83 (4.36 in the hybrid)
S331 (an ordered state), P1: +29.2, +17.7, 25.13, 1.80 (4.34 in the hybrid)
S376 (an ordered state), P1: +30.0, +19.1, 25.02, 1.64 (4.21 in the hybrid)
F1-SQS (a special quasirandom structure of polymorph F1), P1: +76.3, +81.9, 26.36, 2.51 (5.47 in the hybrid)
The hybrid's share of exact exchange is 1/ε∞. For S106, S130, S132, S191, S208, S227, S265, S270, S323, S331, S376, S107, S326, S319, S164, F1-100, F1-SQS, S117, S169, S174 and S180 it was taken from another low structure's ε∞. Any other ordering takes its framework's.

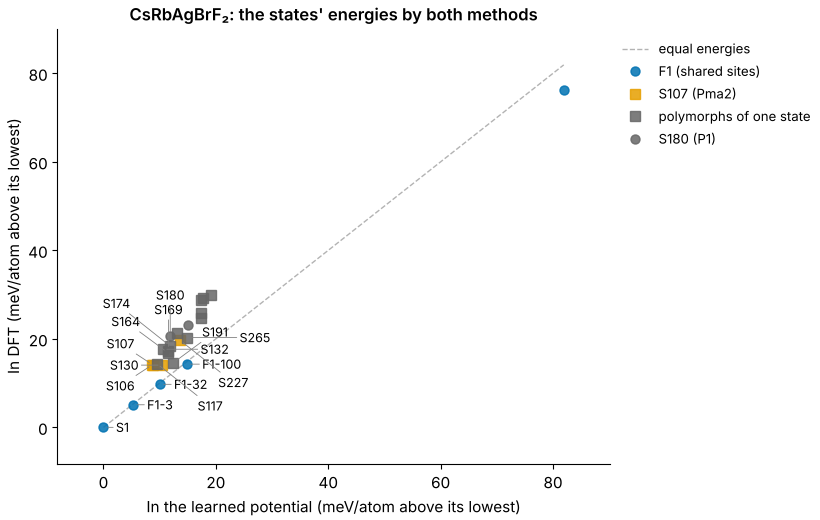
The static energies of the 24 states relaxed in r²SCAN+rVV10 against the learned potential's, by polymorph. Both put S1 lowest. After a common shift the two differ by 4.1 meV/atom, as a root mean square.

## Each polymorph's properties

Each polymorph has its own properties, averaged over its own orderings and no others. An ordering's share is the potential's, for all the orderings that it stands for, times the Boltzmann factor of what DFT changes in the energy of its cell. Where one ordering's DFT energy is rough, its polymorph keeps the potential's shares, and DFT moves no weight. An error of 1 meV per atom in a large cell is several kT, so DFT's shares can fall on one ordering by chance, and the average under the potential's own shares follows in brackets. The spread is that over the orderings. The polymorphs' properties are for static structures, with no thermal expansion and no shift of the gap by vibrations.

Polymorph F1 at 100 K: S1 100%. That is 1.0 effective orderings, and the weights are the potential's.
volume: 24.91 Å³/atom
r²SCAN+rVV10 gap: 2.933 eV
r²SCAN+rVV10 direct gap: 2.934 eV
gap in the hybrid: 5.655 eV
mean inverse hole mass: 0.99 per electron mass
mean inverse electron mass: 2.44 per electron mass
framework's ε∞: 2.81

Polymorph F1 at 200 K: S1 100%. That is 1.0 effective orderings, and DFT moved under 0.05% of the weight.
volume: 24.91 Å³/atom, spread 0.00 (24.91)
r²SCAN+rVV10 gap: 2.933 eV, spread 0.000 (2.933)
r²SCAN+rVV10 direct gap: 2.934 eV, spread 0.000 (2.934)
gap in the hybrid: 5.655 eV, spread 0.000 (5.655)
mean inverse hole mass: 0.99 per electron mass, spread 0.00 (0.99)
mean inverse electron mass: 2.44 per electron mass, spread 0.00 (2.44)
framework's ε∞: 2.81

Polymorph F1 at 300 K: S1 97%, F1-3 2.8%. That is 1.1 effective orderings, and DFT moved 0.5% of the weight.
volume: 24.91 Å³/atom, spread 0.01 (24.91)
r²SCAN+rVV10 gap: 2.933 eV, spread 0.002 (2.933)
r²SCAN+rVV10 direct gap: 2.933 eV, spread 0.002 (2.933)
gap in the hybrid: 5.654 eV, spread 0.002 (5.654)
mean inverse hole mass: 0.99 per electron mass, spread 0.00 (0.99)
mean inverse electron mass: 2.44 per electron mass, spread 0.00 (2.44)
framework's ε∞: 2.81

Polymorph F1 at 450 K: S1 75%, F1-3 23%, F1-32 2.0%. That is 1.6 effective orderings, and DFT moved 2.7% of the weight.
volume: 24.92 Å³/atom, spread 0.02 (24.92)
r²SCAN+rVV10 gap: 2.930 eV, spread 0.006 (2.931)
r²SCAN+rVV10 direct gap: 2.931 eV, spread 0.006 (2.931)
gap in the hybrid: 5.651 eV, spread 0.007 (5.651)
mean inverse hole mass: 0.99 per electron mass, spread 0.00 (0.99)
mean inverse electron mass: 2.45 per electron mass, spread 0.00 (2.44)
framework's ε∞: 2.81

Polymorph F1 at 600 K: F1-3 44%, S1 44%, F1-32 11%, F1-100 1.1%. That is 2.5 effective orderings, and DFT moved 3.2% of the weight.
volume: 24.94 Å³/atom, spread 0.03 (24.94)
r²SCAN+rVV10 gap: 2.925 eV, spread 0.009 (2.926)
r²SCAN+rVV10 direct gap: 2.925 eV, spread 0.009 (2.926)
gap in the hybrid: 5.644 eV, spread 0.012 (5.645)
mean inverse hole mass: 0.98 per electron mass, spread 0.00 (0.98)
mean inverse electron mass: 2.45 per electron mass, spread 0.01 (2.45)
framework's ε∞: 2.81

Polymorph F1 at 750 K: F1-3 49%, S1 24%, F1-32 23%, F1-100 4.1%. That is 2.8 effective orderings, and DFT moved 2.4% of the weight.
volume: 24.95 Å³/atom, spread 0.03 (24.95)
r²SCAN+rVV10 gap: 2.920 eV, spread 0.011 (2.921)
r²SCAN+rVV10 direct gap: 2.921 eV, spread 0.011 (2.921)
gap in the hybrid: 5.638 eV, spread 0.014 (5.639)
mean inverse hole mass: 0.98 per electron mass, spread 0.01 (0.98)
mean inverse electron mass: 2.45 per electron mass, spread 0.01 (2.45)
framework's ε∞: 2.81

Polymorph F1 at 900 K: F1-3 45%, F1-32 32%, S1 14%, F1-100 8.8%. That is 3.0 effective orderings, and DFT moved 2.5% of the weight.
volume: 24.96 Å³/atom, spread 0.03 (24.96)
r²SCAN+rVV10 gap: 2.916 eV, spread 0.012 (2.917)
r²SCAN+rVV10 direct gap: 2.916 eV, spread 0.012 (2.917)
gap in the hybrid: 5.633 eV, spread 0.015 (5.633)
mean inverse hole mass: 0.98 per electron mass, spread 0.01 (0.98)
mean inverse electron mass: 2.45 per electron mass, spread 0.01 (2.45)
framework's ε∞: 2.81, over 91% of the weight

Polymorph F1 at 1050 K: F1-3 39%, F1-32 38%, F1-100 14%, S1 8.5%. That is 3.1 effective orderings, and DFT moved 2.2% of the weight.
volume: 24.97 Å³/atom, spread 0.03 (24.97)
r²SCAN+rVV10 gap: 2.913 eV, spread 0.013 (2.914)
r²SCAN+rVV10 direct gap: 2.913 eV, spread 0.013 (2.914)
gap in the hybrid: 5.629 eV, spread 0.016 (5.630)
mean inverse hole mass: 0.98 per electron mass, spread 0.01 (0.98)
mean inverse electron mass: 2.46 per electron mass, spread 0.01 (2.45)
framework's ε∞: 2.81, over 86% of the weight

Polymorph F1 at 1200 K: F1-32 41%, F1-3 34%, F1-100 19%, S1 5.7%. That is 3.1 effective orderings, and DFT moved 1.9% of the weight.
volume: 24.98 Å³/atom, spread 0.03 (24.97)
r²SCAN+rVV10 gap: 2.911 eV, spread 0.013 (2.911)
r²SCAN+rVV10 direct gap: 2.911 eV, spread 0.013 (2.911)
gap in the hybrid: 5.626 eV, spread 0.016 (5.626)
mean inverse hole mass: 0.98 per electron mass, spread 0.01 (0.98)
mean inverse electron mass: 2.46 per electron mass, spread 0.00 (2.46)
framework's ε∞: 2.81, over 81% of the weight

Polymorph F1 at 1500 K: F1-32 44%, F1-100 28%, F1-3 26%, S1 3.0%. That is 3.0 effective orderings, and DFT moved 1.7% of the weight.
volume: 24.98 Å³/atom, spread 0.03 (24.98)
r²SCAN+rVV10 gap: 2.907 eV, spread 0.013 (2.908)
r²SCAN+rVV10 direct gap: 2.907 eV, spread 0.013 (2.908)
gap in the hybrid: 5.621 eV, spread 0.016 (5.622)
mean inverse hole mass: 0.97 per electron mass, spread 0.01 (0.97)
mean inverse electron mass: 2.46 per electron mass, spread 0.00 (2.46)
framework's ε∞: 2.81, over 72% of the weight

Polymorph F1 at 1800 K: F1-32 43%, F1-100 35%, F1-3 20%, S1 1.9%. That is 2.9 effective orderings, and DFT moved 1.5% of the weight.
volume: 24.98 Å³/atom, spread 0.03 (24.98)
r²SCAN+rVV10 gap: 2.905 eV, spread 0.012 (2.905)
r²SCAN+rVV10 direct gap: 2.905 eV, spread 0.012 (2.905)
gap in the hybrid: 5.619 eV, spread 0.015 (5.619)
mean inverse hole mass: 0.97 per electron mass, spread 0.01 (0.97)
mean inverse electron mass: 2.46 per electron mass, spread 0.00 (2.46)
framework's ε∞: 2.81, over 65% of the weight

Polymorph S107, which is taken as one ordered structure, from its state S130:
volume: 25.19 Å³/atom
r²SCAN+rVV10 gap: 2.475 eV
r²SCAN+rVV10 direct gap: 2.479 eV
gap in the hybrid: 5.103 eV
mean inverse hole mass: 0.67 per electron mass
mean inverse electron mass: 2.49 per electron mass

Polymorph S117, which is taken as one ordered structure:
volume: 25.20 Å³/atom
r²SCAN+rVV10 gap: 2.403 eV
r²SCAN+rVV10 direct gap: 2.403 eV
gap in the hybrid: 5.041 eV
mean inverse hole mass: 0.40 per electron mass
mean inverse electron mass: 2.51 per electron mass

Polymorph S191, which is taken as one ordered structure:
volume: 25.02 Å³/atom
r²SCAN+rVV10 gap: 2.788 eV
r²SCAN+rVV10 direct gap: 2.788 eV
gap in the hybrid: 5.487 eV
mean inverse hole mass: 0.81 per electron mass
mean inverse electron mass: 2.34 per electron mass

Polymorph S164, which is taken as one ordered structure:
volume: 25.32 Å³/atom
r²SCAN+rVV10 gap: 2.393 eV
r²SCAN+rVV10 direct gap: 2.393 eV
gap in the hybrid: 5.023 eV
mean inverse hole mass: 0.58 per electron mass
mean inverse electron mass: 2.34 per electron mass

Polymorph S169, which is taken as one ordered structure:
volume: 25.37 Å³/atom
r²SCAN+rVV10 gap: 2.537 eV
r²SCAN+rVV10 direct gap: 2.537 eV
gap in the hybrid: 5.180 eV
mean inverse hole mass: 0.56 per electron mass
mean inverse electron mass: 2.44 per electron mass

Polymorph S132, which is taken as one ordered structure:
volume: 25.53 Å³/atom
r²SCAN+rVV10 gap: 2.253 eV
r²SCAN+rVV10 direct gap: 2.253 eV
gap in the hybrid: 4.893 eV
mean inverse hole mass: 0.74 per electron mass
mean inverse electron mass: 2.36 per electron mass

Polymorph S174, which is taken as one ordered structure:
volume: 25.22 Å³/atom
r²SCAN+rVV10 gap: 2.608 eV
r²SCAN+rVV10 direct gap: 2.608 eV
gap in the hybrid: 5.298 eV
mean inverse hole mass: 0.65 per electron mass
mean inverse electron mass: 2.08 per electron mass

Polymorph S265, which is taken as one ordered structure:
volume: 26.03 Å³/atom
r²SCAN+rVV10 gap: 2.943 eV
r²SCAN+rVV10 direct gap: 2.952 eV
gap in the hybrid: 5.713 eV
mean inverse hole mass: 0.49 per electron mass
mean inverse electron mass: 2.30 per electron mass

Polymorph S180, which is taken as one ordered structure:
volume: 25.81 Å³/atom
r²SCAN+rVV10 gap: 2.328 eV
r²SCAN+rVV10 direct gap: 2.332 eV
gap in the hybrid: 4.959 eV
mean inverse hole mass: 0.77 per electron mass
mean inverse electron mass: 2.52 per electron mass

Polymorph S208, which is taken as one ordered structure:
volume: 25.71 Å³/atom
r²SCAN+rVV10 gap: 2.278 eV
r²SCAN+rVV10 direct gap: 2.472 eV
gap in the hybrid: 4.917 eV
mean inverse hole mass: 0.83 per electron mass
mean inverse electron mass: 2.59 per electron mass

Polymorph S326, which is taken as one ordered structure:
volume: 25.16 Å³/atom
r²SCAN+rVV10 gap: 1.693 eV
r²SCAN+rVV10 direct gap: 1.694 eV
gap in the hybrid: 4.189 eV
mean inverse hole mass: 0.68 per electron mass
mean inverse electron mass: 1.88 per electron mass

Polymorph S323, which is taken as one ordered structure:
volume: 25.13 Å³/atom
r²SCAN+rVV10 gap: 1.772 eV
r²SCAN+rVV10 direct gap: 1.772 eV
gap in the hybrid: 4.274 eV
mean inverse hole mass: 0.64 per electron mass
mean inverse electron mass: 1.91 per electron mass

Polymorph S319, which is taken as one ordered structure:
volume: 25.11 Å³/atom
r²SCAN+rVV10 gap: 1.827 eV
r²SCAN+rVV10 direct gap: 1.827 eV
gap in the hybrid: 4.361 eV
mean inverse hole mass: 1.14 per electron mass
mean inverse electron mass: 2.26 per electron mass

Polymorph S331, which is taken as one ordered structure:
volume: 25.13 Å³/atom
r²SCAN+rVV10 gap: 1.799 eV
r²SCAN+rVV10 direct gap: 1.800 eV
gap in the hybrid: 4.340 eV
mean inverse hole mass: 1.19 per electron mass
mean inverse electron mass: 2.30 per electron mass

Polymorph S376, which is taken as one ordered structure:
volume: 25.02 Å³/atom
r²SCAN+rVV10 gap: 1.640 eV
r²SCAN+rVV10 direct gap: 1.951 eV
gap in the hybrid: 4.206 eV
mean inverse hole mass: 1.36 per electron mass
mean inverse electron mass: 2.43 per electron mass

The average r²SCAN+rVV10 gap of polymorph F1 at 300 K, as each ordering's share times its value:
S1: 0.9717 × 2.933 = 2.8504
F1-3: 0.0280 × 2.923 = 0.0819
The sum is 2.9323 over shares of 0.9997, which gives 2.933 eV.

The average r²SCAN+rVV10 gap of polymorph F1 at 900 K, as each ordering's share times its value:
F1-3: 0.4515 × 2.923 = 1.3198
F1-32: 0.3233 × 2.906 = 0.9396
S1: 0.1372 × 2.933 = 0.4025
F1-100: 0.0880 × 2.891 = 0.2546
The sum is 2.9164 over shares of 1.0000, which gives 2.916 eV.

The mean density of states of polymorph F1 at 300 K, per eV and atom, every 0.2 eV from -8 eV, with each ordering's valence top or Fermi level at 0:
0.00 0.00 0.26 2.32 1.91 0.44 0.06 0.00 0.00 0.00 0.00 0.00 0.00 0.00 0.00 0.00 0.00 0.00 0.00 0.00 0.31 1.20 1.96 1.85 1.06 1.97 2.13 1.86 1.73 0.71 0.25 1.17 1.20 0.97 0.79 0.88 1.10 1.41 0.44 0.19 0.12 0.01 0.00 0.00 0.00 0.00 0.00 0.00 0.00 0.00 0.00 0.00 0.00 0.00 0.00 0.01 0.03 0.04 0.06 0.06 0.24 0.15 0.24 0.19 0.38 0.22 0.11 0.23 0.42 0.73 0.94

The mean density of states of polymorph F1 at 900 K, per eV and atom, every 0.2 eV from -8 eV, with each ordering's valence top or Fermi level at 0:
0.00 0.10 0.55 1.79 1.52 0.91 0.13 0.00 0.00 0.00 0.00 0.00 0.00 0.00 0.00 0.00 0.00 0.00 0.00 0.01 0.43 1.16 1.92 1.82 1.12 2.07 2.02 1.98 1.60 0.64 0.30 1.21 1.21 0.86 0.80 0.92 1.20 1.24 0.44 0.28 0.09 0.00 0.00 0.00 0.00 0.00 0.00 0.00 0.00 0.00 0.00 0.00 0.00 0.00 0.01 0.01 0.02 0.05 0.07 0.07 0.18 0.22 0.16 0.28 0.36 0.23 0.15 0.32 0.56 0.69 0.76

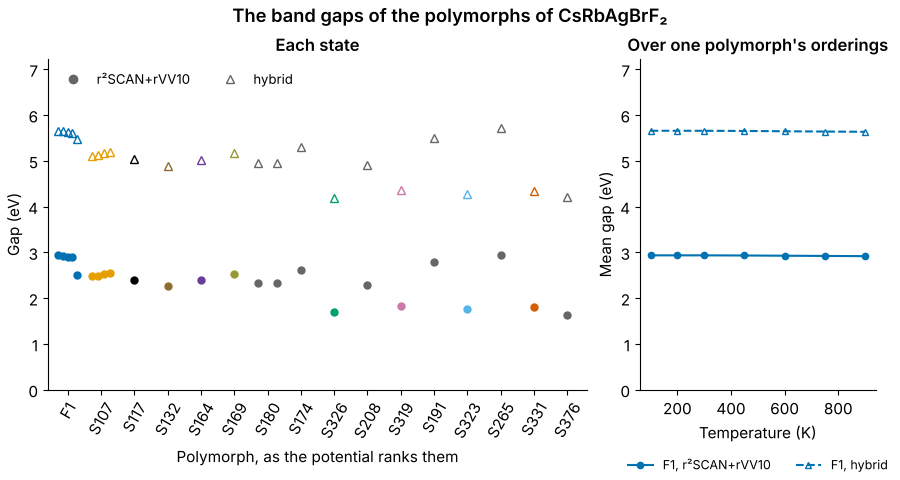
Left, the gaps of each polymorph's states that have DFT, with the hybrid's as triangles; in r²SCAN+rVV10 F1 has 2.51 to 2.93 eV, counting the cell that began quasirandom. Right, each polymorph with shared sites averaged over its own static orderings alone, with their spread shaded. In r²SCAN+rVV10 F1 has 2.93 eV at 300 K and 2.92 at 900 K.

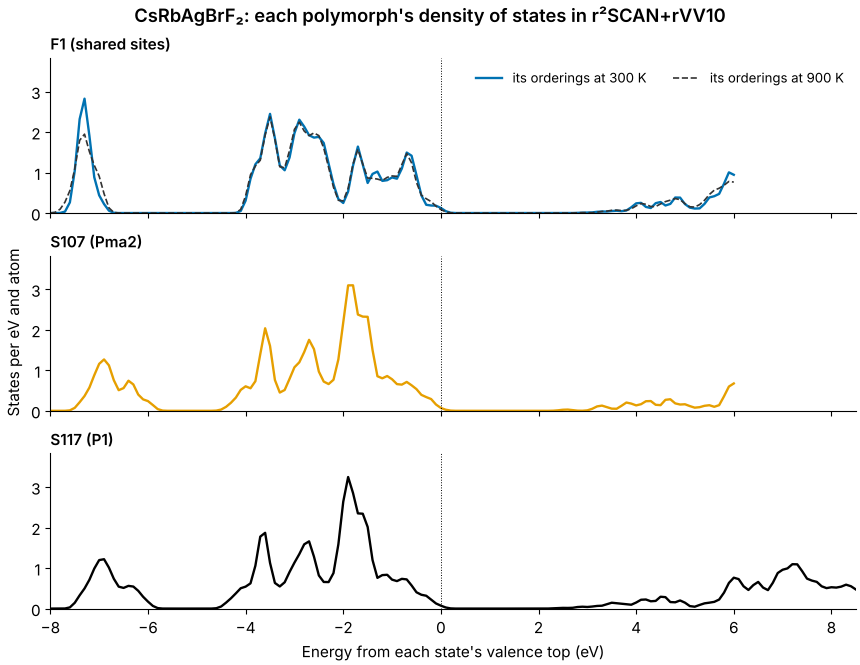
The density of states of F1, S107 and S117, the lowest 3 polymorphs in the potential at 300 K that have DFT. F1 is averaged over its own static orderings, as weighted at 300 and 900 K. Each state's valence top is put at 0, and each is smeared by 0.1 eV.
